# Native point defects: BaReMo5, polymorph F1

BaReMo5 is treated as an alloy, with no charges.

## The set-up

The host is state F1-345, which belongs to polymorph F1. Its space group is Pmm2, with 42 atoms in its smallest cell. Only one of the polymorph's orderings was used, and it stands for orderings with 33% of the weight at 300 K.

Each defect is put in a supercell of 84 atoms, whose edges are 6.25, 6.25 and 47.00 Å and whose angles are 90.0°, 90.0° and 90.0°. A defect lies 6.25 Å from its nearest image. The supercell's vectors are the rows (−1, −1, 0), (−1, 1, 0) and (0, 0, −1) in the small cell's. The cell is held at the perfect crystal's size and shape, as suits a dilute defect, and all the atoms move, with no symmetry imposed.

The energies are from VASP in r²SCAN+rVV10, with plane waves to 330 eV and lighter PAW datasets than the crystal's own relaxation had, as is usual for supercells. The supercell's k-mesh is 4×4×1, with a Gaussian smearing of 0.1 eV. The atoms are relaxed on it. A mesh with one more point along each axis then gives the energies that are used, and the difference measures their error. VASP's output for the small cell, with these settings, ended as follows.

```
       N       E                     dE             d eps       ncg     rms          rms(c)
...
DAV:  24    -0.124353717082E+04   -0.37247E-03   -0.40015E-03 23310   0.183E-01    0.377E-01
DAV:  25    -0.124353674777E+04    0.42305E-03   -0.24936E-03 23630   0.194E-01    0.252E-01
DAV:  26    -0.124353699519E+04   -0.24743E-03   -0.19300E-03 23430   0.152E-01    0.201E-01
DAV:  27    -0.124353693169E+04    0.63510E-04   -0.27674E-04 17720   0.661E-02    0.169E-01
DAV:  28    -0.124353673700E+04    0.19468E-03   -0.50422E-04 17780   0.791E-02    0.151E-01
DAV:  29    -0.124353672393E+04    0.13074E-04   -0.26830E-04 15180   0.565E-02    0.105E-01
DAV:  30    -0.124353666848E+04    0.55444E-04   -0.22732E-04 16050   0.772E-02    0.104E-01
DAV:  31    -0.124353666470E+04    0.37887E-05   -0.10398E-04 13410   0.504E-02
   1 F= -.12435367E+04 E0= -.12434431E+04  d E =-.187081E+00

  free  energy   TOTEN  =     -1243.53666470 eV
  energy  without entropy=    -1243.34958402  energy(sigma->0) =    -1243.44312436
```

The perfect supercell's runs took 450 min of wall time on 16 CPU cores. VASP's last iterations for it, and its energy in eV, were these.

```
       N       E                     dE             d eps       ncg     rms          rms(c)
...
DAV:  27    -0.248684490470E+04   -0.31932E-02   -0.11374E-02 15648   0.271E-01    0.450E-01
DAV:  28    -0.248683894106E+04    0.59636E-02   -0.71573E-03 11368   0.248E-01    0.407E-01
DAV:  29    -0.248683959719E+04   -0.65613E-03   -0.16067E-03  8544   0.104E-01    0.365E-01
DAV:  30    -0.248683725676E+04    0.23404E-02   -0.22382E-03  8248   0.173E-01    0.398E-01
DAV:  31    -0.248683683029E+04    0.42646E-03   -0.25680E-03 11760   0.103E-01    0.326E-01
DAV:  32    -0.248683675696E+04    0.73329E-04   -0.96161E-04  8008   0.153E-01
   1 F= -.24868368E+04 E0= -.24866245E+04  d E =-.424570E+00

  free  energy   TOTEN  =     -2486.83675696 eV
  energy  without entropy=    -2486.41218709  energy(sigma->0) =    -2486.62447202
```

With these settings the largest force in the small cell was 0.085 eV/Å, so its atoms were relaxed again, which left 0.170 eV/Å on a 8×8×1 mesh. All the work on the small cell took 96 min of wall time on 60 CPU cores. The perfect supercell's energy is −2486.6245 eV, or −29.6027 eV per atom, against −1243.4431/42 = −29.6058 from the small cell on that mesh. Defects are compared with the perfect supercell, and the second sampling shows how much of that difference cancels. The runs have no spin.

A defect's formation energy is

E_f = E_defect − E_perfect − Σ n_i μ_i,

where n_i atoms of element i are added from a reservoir at the chemical potential μ_i. With no gap to speak of in these runs, the electrons screen any charge, so only neutral cells are needed.

## The chemical potentials

The potentials must add up to the crystal's energy, and mustn't be so high that another phase would grow instead. From the competing phases that the structure search had relaxed in its learned potential, those that bound this region were picked, with the pure elements, and calculated with the supercells' settings. Each takes the form that that potential puts lowest at 0 K, or a nearly equal one, so molecular elements are solids or lone molecules with no thermal energy. A phase whose cell had already been relaxed in DFT, for the crystal's stability, keeps that cell, and only its atoms move.

VASP's last line for each phase is this, with the cell that it's for.

```
Ba2             1 F= -.52396859E+02 E0= -.52392054E+02  d E =-.960953E-02
Mo1             1 F= -.25888005E+02 E0= -.25886349E+02  d E =-.331299E-02
Re2             1 F= -.10467872E+03 E0= -.10467538E+03  d E =-.667275E-02
```

A phase's energy is its E0 over its atoms, and its formation energy is that less the pure elements' in the same proportions. For the crystal that is −29.6058 − (0.7143 × (−25.8863) + 0.1429 × (−52.3377) + 0.1429 × (−26.1960)) = 0.104 eV per atom.

| Phase | Space group | Energy (eV/atom) | Formation energy (eV/atom) | In the learned potential | Source | Wall time |
|---|---|---|---|---|---|---|
| Ba | Im-3m | −26.1960 | 0.000 | 0.000 | DFT | 2 min on 16 CPU cores, with the cell's relaxation |
| Mo | Im-3m | −25.8863 | 0.000 | 0.000 | DFT | 2 min on 16 CPU cores, with the cell's relaxation |
| Re | P6_3/mmc | −52.3377 | 0.000 | 0.000 | DFT | 2 min on 16 CPU cores, with the cell held |
| BaReMo₅ | Pmm2 | −29.6058 | 0.104 |  | DFT |  |

With these settings the crystal lies 104 meV per atom above a mixture of Ba, Mo and Re, so no chemical potentials make it stable. A choice has to be made, and the one made here is to raise every other phase by those 104 meV per atom. The crystal then just touches that mixture, and the potentials can move only as far as the mixture's own can. This describes a metastable crystal that is kept from splitting, and a potential can exceed its pure element's by that much.

Writing Δμ for a potential less the pure element's, the crystal requires 0.7143 Δμ(Mo) + 0.1429 Δμ(Re) + 0.1429 Δμ(Ba) = 0.104 eV. The region's corners are these, in eV.

| Δμ(Mo) | Δμ(Re) | Δμ(Ba) | Phases that it touches |
|---|---|---|---|
| 0.10 | 0.10 | 0.10 | Ba, Mo, Re |

So the neighbouring phases leave the potentials no room, and there is only one condition, fixed by those rival phases.

## Choosing each defect's site

The small cell has 42 distinct sites. Its vectors are (4.419, 0.000, 0.001), (0.000, 4.418, 0.000) and (−0.010, 0.000, 47.001) Å.

| Site | Fractional coordinates | In the small cell | Nearest atom (Å) |
|---|---|---|---|
| Mo1 | 0.000 0.500 0.811 | 1 |  |
| Mo2 | 0.000 0.500 0.877 | 1 |  |
| Mo3 | 0.500 0.500 0.711 | 1 |  |
| Mo4 | 0.000 0.500 0.744 | 1 |  |
| Mo5 | 0.500 0.500 0.778 | 1 |  |
| Mo6 | 0.000 0.500 0.609 | 1 |  |
| Mo7 | 0.500 0.500 0.644 | 1 |  |
| Mo8 | 0.000 0.500 0.677 | 1 |  |
| Mo9 | 0.500 0.500 0.509 | 1 |  |
| Mo10 | 0.000 0.500 0.543 | 1 |  |
| Mo11 | 0.000 0.500 0.409 | 1 |  |
| Mo12 | 0.500 0.500 0.443 | 1 |  |
| Mo13 | 0.500 0.000 0.341 | 1 |  |
| Mo14 | 0.000 0.500 0.342 | 1 |  |
| Mo15 | 0.500 0.500 0.377 | 1 |  |
| Mo16 | 0.500 0.000 0.811 | 1 |  |
| Mo17 | 0.000 0.000 0.843 | 1 |  |
| Mo18 | 0.500 0.000 0.877 | 1 |  |
| Mo19 | 0.000 0.000 0.710 | 1 |  |
| Mo20 | 0.500 0.000 0.744 | 1 |  |
| Mo21 | 0.500 0.000 0.610 | 1 |  |
| Mo22 | 0.000 0.000 0.643 | 1 |  |
| Mo23 | 0.500 0.000 0.677 | 1 |  |
| Mo24 | 0.000 0.000 0.509 | 1 |  |
| Mo25 | 0.500 0.000 0.543 | 1 |  |
| Mo26 | 0.000 0.000 0.576 | 1 |  |
| Mo27 | 0.500 0.000 0.409 | 1 |  |
| Mo28 | 0.000 0.000 0.441 | 1 |  |
| Mo29 | 0.500 0.000 0.476 | 1 |  |
| Mo30 | 0.000 0.000 0.907 | 1 |  |
| Re1 | 0.500 0.500 0.846 | 1 |  |
| Re2 | 0.500 0.500 0.576 | 1 |  |
| Re3 | 0.000 0.500 0.476 | 1 |  |
| Re4 | 0.000 0.000 0.776 | 1 |  |
| Re5 | 0.500 0.500 0.315 | 1 |  |
| Re6 | 0.000 0.000 0.374 | 1 |  |
| Ba1 | 0.000 0.000 0.006 | 1 |  |
| Ba2 | 0.000 0.000 0.146 | 1 |  |
| Ba3 | 0.000 0.000 0.280 | 1 |  |
| Ba4 | 0.500 0.500 0.940 | 1 |  |
| Ba5 | 0.500 0.500 0.076 | 1 |  |
| Ba6 | 0.500 0.500 0.215 | 1 |  |

No interstitial was tried. Every vacancy and antisite was first relaxed, shaken and neutral, in the potential PET-MAD, with the far atoms held, and the lowest site of each kind went on to DFT. The table gives the energy that it returned for each, in eV, with a star where the relaxation hadn't ended. The perfect supercell's was −869.101.

| Defect | Sites | Chosen |
|---|---|---|
| Mo vacancy | Mo1 −855.117; Mo2 −854.821; Mo3 −854.899; Mo4 −855.013; Mo5 −855.411; Mo6 −855.058; Mo7 −855.070; Mo8 −854.741; Mo9 −855.402; Mo10 −855.383; Mo11 −855.156; Mo12 −855.240; Mo13 −854.741; Mo14 −854.753; Mo15 −855.369; Mo16 −855.111; Mo17 −855.432; Mo18 −854.817; Mo19 −855.112; Mo20 −855.016; Mo21 −855.030; Mo22 −854.902; Mo23 −854.736; Mo24 −855.176; Mo25 −855.191; Mo26 −855.321; Mo27 −854.951; Mo28 −855.191; Mo29 −855.324; Mo30 −856.465 | Mo30 |
| Mo-on-Re antisite | Re1 −868.194; Re2 −868.469; Re3 −868.462; Re4 −868.442; Re5 −868.132; Re6 −868.223 | Re2 |
| Mo-on-Ba antisite | Ba1 −874.336; Ba2 −874.457; Ba3 −876.305; Ba4 −876.564; Ba5 −874.432; Ba6 −874.393 | Ba4 |
| Re vacancy | Re1 −853.542; Re2 −854.259; Re3 −854.257; Re4 −854.324; Re5 −855.511; Re6 −853.419 | Re5 |
| Re-on-Mo antisite | Mo1 −869.700; Mo2 −869.828; Mo3 −869.752; Mo4 −869.673; Mo5 −869.639; Mo6 −869.682; Mo7 −869.711; Mo8 −869.690; Mo9 −869.697; Mo10 −869.702; Mo11 −869.732; Mo12 −869.690; Mo13 −869.747; Mo14 −869.753; Mo15 −869.697; Mo16 −869.699; Mo17 −869.753; Mo18 −869.825; Mo19 −869.711; Mo20 −869.673; Mo21 −869.676; Mo22 −869.745; Mo23 −869.691; Mo24 −869.722; Mo25 −869.719; Mo26 −869.636; Mo27 −869.757; Mo28 −869.706; Mo29 −869.635; Mo30 −870.050 | Mo30 |
| Re-on-Ba antisite | Ba1 −875.056; Ba2 −875.403; Ba3 −876.787; Ba4 −877.002; Ba5 −875.373; Ba6 −875.180 | Ba4 |
| Ba vacancy | Ba1 −866.365; Ba2 −866.202; Ba3 −864.572; Ba4 −864.616; Ba5 −866.206; Ba6 −866.364 | Ba1 |
| Ba-on-Mo antisite | Mo1 −853.553; Mo2 −856.606; Mo3 −853.866; Mo4 −853.836; Mo5 −853.984; Mo6 −853.883; Mo7 −854.079; Mo8 −853.870; Mo9 −854.034; Mo10 −854.050; Mo11 −853.847; Mo12 −853.801; Mo13 −856.160; Mo14 −856.168; Mo15 −853.658; Mo16 −853.550; Mo17 −853.876; Mo18 −856.608; Mo19 −854.080; Mo20 −853.836; Mo21 −853.883; Mo22 −853.893; Mo23 −853.875; Mo24 −853.856; Mo25 −853.891; Mo26 −854.041; Mo27 −853.675; Mo28 −853.941; Mo29 −853.984; Mo30 −858.187 | Mo30 |
| Ba-on-Re antisite | Re1 −852.625; Re2 −853.296; Re3 −853.237; Re4 −853.179; Re5 −857.158; Re6 −852.328 | Re5 |

Together these 126 relaxations took 2 min of wall time on 60 CPU cores.

## The defects, one by one

Each energy's error bar adds these in quadrature, in this order: its change with the second sampling of k, and the energy that the optimiser still expected to gain, or that of the last three steps where a large force was left. The sum goes up to the next 0.01 eV, unless it's within 0.003 eV of the one below, and is never under 0.01 eV. In VASP's lines F is the free energy and E0 the energy without smearing, which is the one used, and the count of steps starts again whenever the program did.

### The Mo vacancy, on site Mo30

#### Charge 0

VASP printed this energy after each step of the relaxation, in eV, and then these last iterations.

```
   1 F= -.24596807E+04 E0= -.24594766E+04  d E =-.408082E+00
   1 F= -.24598468E+04 E0= -.24596455E+04  d E =-.245985E+04
   2 F= -.24599164E+04 E0= -.24597157E+04  d E =-.245992E+04
   3 F= -.24599344E+04 E0= -.24597344E+04  d E =-.245993E+04
   4 F= -.24599379E+04 E0= -.24597385E+04  d E =-.245994E+04
   5 F= -.24599393E+04 E0= -.24597402E+04  d E =-.245994E+04
   1 F= -.24599390E+04 E0= -.24597398E+04  d E =-.398298E+00

       N       E                     dE             d eps       ncg     rms          rms(c)
...
DAV:   8    -0.245993637962E+04   -0.34837E-02   -0.50051E-02 16900   0.499E-01    0.425E-01
DAV:   9    -0.245993814968E+04   -0.17701E-02   -0.22387E-02 15220   0.320E-01    0.322E-01
DAV:  10    -0.245993860007E+04   -0.45040E-03   -0.11762E-02 12640   0.325E-01    0.196E-01
DAV:  11    -0.245993878218E+04   -0.18211E-03   -0.64320E-03 12480   0.212E-01    0.151E-01
DAV:  12    -0.245993886455E+04   -0.82363E-04   -0.25479E-03  7240   0.126E-01    0.144E-01
DAV:  13    -0.245993898457E+04   -0.12002E-03   -0.13120E-03  6870   0.116E-01
   1 F= -.24599390E+04 E0= -.24597398E+04  d E =-.398298E+00

  free  energy   TOTEN  =     -2459.93898457 eV
  energy  without entropy=    -2459.54068623  energy(sigma->0) =    -2459.73983540
```

It started from PET-MAD's structure, slightly shaken. In 7 steps F fell by 0.26 eV, E0 ended at −2459.7398 eV, and the largest force ended at 0.034 eV/Å. The relaxation and the second sampling of k took 104 min of wall time on 60 CPU cores.

Its atoms are Mo 1 to 59, Ba 60 to 71 and Re 72 to 83. These are the relaxed atoms nearest to the defect, and any others that moved far.

| Atom | From the defect (Å) | Offset x, y, z (Å) | Moved (Å) |
|---|---|---|---|
| Mo32 | 2.62 | 0.00 −2.18 −1.45 | 0.07 |
| Mo48 | 2.62 | 2.18 0.00 −1.45 | 0.07 |
| Mo18 | 2.62 | −2.18 0.00 −1.45 | 0.07 |
| Mo2 | 2.62 | 0.00 2.18 −1.45 | 0.07 |
| Mo47 | 2.95 | 0.00 0.00 −2.95 | 0.05 |
| Ba63 | 3.39 | −2.21 −2.20 1.33 | 0.25 |
| Ba69 | 3.39 | −2.21 2.21 1.33 | 0.25 |
| Re78 | 4.25 | −2.21 2.21 −2.89 | 0.02 |
| Re72 | 4.25 | −2.21 −2.21 −2.89 | 0.02 |
| Mo30 | 4.42 | 0.00 −4.42 −0.09 | 0.08 |
| Ba66 | 4.79 | 0.00 0.00 4.79 | 0.09 |
| Mo31 | 5.05 | 0.00 −2.20 −4.55 | 0.02 |
| Mo1 | 5.05 | 0.00 2.20 −4.55 | 0.02 |
| Mo16 | 5.05 | −2.20 0.00 −4.55 | 0.02 |

E_defect − E_perfect = −2459.7398 − (−2486.6245) = 26.885 eV.

The error bar lacks the part for the sampling of k, which wasn't measured. The error bar is √(0.000² + 0.001²), which is rounded to 0.01 eV.

Against the pure elements, E_f = 26.885 + (−25.886) = 1.00 ± 0.01 eV. It becomes 1.00 + (0.10) = 1.10 eV when fixed by the rival phases.

### The Mo-on-Re antisite, on site Re2

#### Charge 0

VASP printed this energy after each step of the relaxation, in eV, and then these last iterations.

```
   1 F= -.24602955E+04 E0= -.24600817E+04  d E =-.427535E+00
   1 F= -.24603824E+04 E0= -.24601686E+04  d E =-.246038E+04
   2 F= -.24603928E+04 E0= -.24601784E+04  d E =-.246039E+04
   3 F= -.24603938E+04 E0= -.24601796E+04  d E =-.246039E+04
   4 F= -.24603961E+04 E0= -.24601815E+04  d E =-.246040E+04
   1 F= -.24603962E+04 E0= -.24601816E+04  d E =-.429228E+00

       N       E                     dE             d eps       ncg     rms          rms(c)
...
DAV:   9    -0.246039423089E+04   -0.23271E-02   -0.40847E-02 17580   0.440E-01    0.593E-01
DAV:  10    -0.246039534209E+04   -0.11112E-02   -0.22082E-02 17150   0.386E-01    0.365E-01
DAV:  11    -0.246039592199E+04   -0.57990E-03   -0.17375E-02 16270   0.431E-01    0.201E-01
DAV:  12    -0.246039596825E+04   -0.46259E-04   -0.81455E-03 13810   0.286E-01    0.182E-01
DAV:  13    -0.246039613254E+04   -0.16429E-03   -0.23720E-03  7810   0.138E-01    0.116E-01
DAV:  14    -0.246039622077E+04   -0.88230E-04   -0.11599E-03  6940   0.117E-01
   1 F= -.24603962E+04 E0= -.24601816E+04  d E =-.429228E+00

  free  energy   TOTEN  =     -2460.39622077 eV
  energy  without entropy=    -2459.96699282  energy(sigma->0) =    -2460.18160680
```

It started from PET-MAD's structure, slightly shaken. In 6 steps F fell by 0.10 eV, E0 ended at −2460.1816 eV, and the largest force ended at 0.019 eV/Å. The relaxation and the second sampling of k took 128 min of wall time on 60 CPU cores.

Its atoms are Mo 1 to 61, Ba 62 to 73 and Re 74 to 84. These are the relaxed atoms nearest to the defect, and any others that moved far.

| Atom | From the defect (Å) | Offset x, y, z (Å) | Moved (Å) |
|---|---|---|---|
| Mo41 (the defect's) | 0.00 | 0.00 0.00 0.00 | 0.01 |
| Mo6 | 2.70 | −2.21 0.00 1.55 | 0.00 |
| Mo36 | 2.70 | 2.21 0.00 1.55 | 0.00 |
| Mo52 | 2.70 | 0.00 2.21 1.55 | 0.00 |
| Mo21 | 2.70 | 0.00 −2.21 1.56 | 0.00 |
| Mo40 | 2.73 | 2.21 0.00 −1.60 | 0.00 |
| Mo10 | 2.73 | −2.21 0.00 −1.60 | 0.00 |
| Mo56 | 2.73 | 0.00 2.21 −1.60 | 0.01 |
| Mo25 | 2.73 | 0.00 −2.21 −1.60 | 0.00 |
| Mo57 | 3.12 | −2.21 −2.21 −0.05 | 0.01 |
| Mo26 | 3.12 | 2.21 −2.21 −0.05 | 0.01 |
| Mo39 | 3.15 | 0.00 0.00 −3.15 | 0.00 |
| Mo37 | 3.17 | 0.00 0.00 3.17 | 0.01 |
| Mo22 | 4.41 | 2.21 −2.21 3.11 | 0.01 |

E_defect − E_perfect = −2460.1816 − (−2486.6245) = 26.443 eV.

The error bar lacks the part for the sampling of k, which wasn't measured. The error bar is √(0.000² + 0.001²), which is rounded to 0.01 eV.

Against the pure elements, E_f = 26.443 − (−25.886) + (−52.338) = −0.01 ± 0.01 eV. It becomes −0.01 − (0.10) + (0.10) = −0.01 eV when fixed by the rival phases.

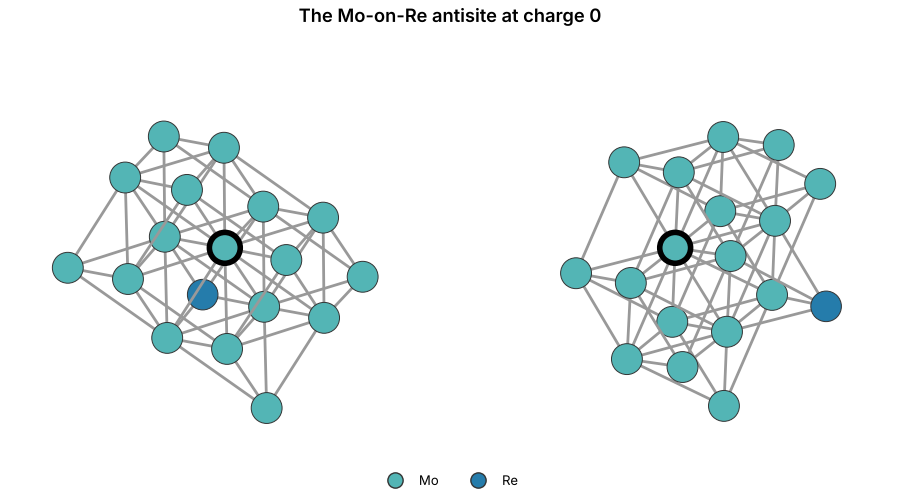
The relaxed atoms within 4.5 Å of the Mo-on-Re antisite at charge 0, in two views. The defect's own atom has a thick black ring. No atom here has moved over 0.1 Å.

### The Mo-on-Ba antisite, on site Ba4

#### Charge 0

VASP printed this energy after each step of the relaxation, in eV, and then these last iterations.

```
   1 F= -.24843009E+04 E0= -.24840996E+04  d E =-.402608E+00
   1 F= -.24844326E+04 E0= -.24842396E+04  d E =-.248443E+04
   2 F= -.24845055E+04 E0= -.24843163E+04  d E =-.248451E+04
   3 F= -.24845367E+04 E0= -.24843479E+04  d E =-.248454E+04
   4 F= -.24845554E+04 E0= -.24843701E+04  d E =-.248456E+04
   5 F= -.24845662E+04 E0= -.24843809E+04  d E =-.248457E+04
   6 F= -.24845756E+04 E0= -.24843917E+04  d E =-.248458E+04
   7 F= -.24845799E+04 E0= -.24843947E+04  d E =-.248458E+04
   8 F= -.24845824E+04 E0= -.24843966E+04  d E =-.248458E+04
   1 F= -.24845844E+04 E0= -.24843978E+04  d E =-.373090E+00

       N       E                     dE             d eps       ncg     rms          rms(c)
...
DAV:  13    -0.248458181736E+04   -0.30281E-02   -0.34160E-02 16050   0.295E-01    0.274E-01
DAV:  14    -0.248458304504E+04   -0.12277E-02   -0.14172E-02 10630   0.158E-01    0.189E-01
DAV:  15    -0.248458371011E+04   -0.66507E-03   -0.71267E-03  8140   0.118E-01    0.189E-01
DAV:  16    -0.248458408071E+04   -0.37060E-03   -0.37310E-03  7360   0.935E-02    0.724E-02
DAV:  17    -0.248458425896E+04   -0.17825E-03   -0.23165E-03  7210   0.111E-01    0.100E-01
DAV:  18    -0.248458437921E+04   -0.12025E-03   -0.11941E-03  6850   0.811E-02
   1 F= -.24845844E+04 E0= -.24843978E+04  d E =-.373090E+00

  free  energy   TOTEN  =     -2484.58437921 eV
  energy  without entropy=    -2484.21128932  energy(sigma->0) =    -2484.39783427
```

It started from PET-MAD's structure, slightly shaken. In 10 steps F fell by 0.28 eV, E0 ended at −2484.3978 eV, and the largest force ended at 0.030 eV/Å. The relaxation and the second sampling of k took 133 min of wall time on 60 CPU cores.

Its atoms are Mo 1 to 61, Ba 62 to 72 and Re 73 to 84. These are the relaxed atoms nearest to the defect, and any others that moved far.

| Atom | From the defect (Å) | Offset x, y, z (Å) | Moved (Å) |
|---|---|---|---|
| Mo61 (the defect's) | 0.00 | 0.00 0.00 0.00 | 1.38 |
| Mo48 | 2.61 | 0.09 2.12 −1.52 | 0.06 |
| Mo32 | 2.61 | −2.12 −0.09 −1.52 | 0.06 |
| Mo18 | 2.74 | 0.08 −2.28 −1.51 | 0.07 |
| Mo2 | 2.74 | 2.28 −0.08 −1.51 | 0.07 |
| Mo60 | 2.98 | −2.10 2.10 −0.14 | 0.06 |
| Re79 | 3.05 | 0.08 −0.08 −3.05 | 0.01 |
| Mo30 | 3.13 | 2.31 2.11 −0.15 | 0.06 |
| Mo47 | 4.35 | −2.13 2.13 −3.14 | 0.06 |
| Mo17 | 4.43 | −2.13 −2.29 −3.14 | 0.06 |
| Ba65 | 4.50 | 0.08 4.33 1.23 | 0.15 |
| Ba68 | 4.82 | −2.15 2.15 3.74 | 0.76 |
| Ba62 | 4.88 | −2.14 −2.28 3.74 | 0.76 |
| Mo46 | 5.13 | 0.08 2.13 −4.67 | 0.06 |
| Ba71 | 7.31 | 0.08 −0.08 7.31 | 0.44 |
| Ba66 | 8.38 | 0.07 4.34 7.16 | 0.58 |

E_defect − E_perfect = −2484.3978 − (−2486.6245) = 2.227 eV.

The error bar lacks the part for the sampling of k, which wasn't measured. The error bar is √(0.000² + 0.002²), which is rounded to 0.01 eV.

Against the pure elements, E_f = 2.227 − (−25.886) + (−26.196) = 1.92 ± 0.01 eV. It becomes 1.92 − (0.10) + (0.10) = 1.92 eV when fixed by the rival phases.

### The Re vacancy, on site Re5

#### Charge 0

VASP printed this energy after each step of the relaxation, in eV, and then these last iterations.

```
   1 F= -.24332635E+04 E0= -.24330657E+04  d E =-.395666E+00
   1 F= -.24333969E+04 E0= -.24332053E+04  d E =-.243340E+04
   2 F= -.24334270E+04 E0= -.24332332E+04  d E =-.243343E+04
   3 F= -.24334425E+04 E0= -.24332504E+04  d E =-.243344E+04
   4 F= -.24334371E+04 E0= -.24332456E+04  d E =-.243344E+04
   5 F= -.24334414E+04 E0= -.24332501E+04  d E =-.243344E+04
   6 F= -.24334387E+04 E0= -.24332476E+04  d E =-.243344E+04
   7 F= -.24334445E+04 E0= -.24332533E+04  d E =-.243344E+04
   8 F= -.24334384E+04 E0= -.24332464E+04  d E =-.243344E+04
   9 F= -.24334426E+04 E0= -.24332511E+04  d E =-.243344E+04
  10 F= -.24334283E+04 E0= -.24332382E+04  d E =-.243343E+04
  11 F= -.24334442E+04 E0= -.24332531E+04  d E =-.243344E+04
  12 F= -.24334408E+04 E0= -.24332492E+04  d E =-.243344E+04
   1 F= -.24334407E+04 E0= -.24332493E+04  d E =-.382719E+00

       N       E                     dE             d eps       ncg     rms          rms(c)
...
DAV:   2    -0.243375131121E+04   -0.22351E+00   -0.19120E+00 15660   0.462E+00    0.244E+00
DAV:   3    -0.243342501777E+04    0.32629E+00   -0.87075E-01 15570   0.363E+00    0.362E-01
DAV:   4    -0.243343982166E+04   -0.14804E-01   -0.66266E-02 16450   0.585E-01    0.180E-01
DAV:   5    -0.243344050675E+04   -0.68509E-03   -0.11591E-02 13140   0.244E-01    0.110E-01
DAV:   6    -0.243344066820E+04   -0.16145E-03   -0.32408E-03  7830   0.168E-01    0.968E-02
DAV:   7    -0.243344067447E+04   -0.62711E-05   -0.12328E-03  7100   0.122E-01
   1 F= -.24334407E+04 E0= -.24332493E+04  d E =-.382719E+00

  free  energy   TOTEN  =     -2433.44067447 eV
  energy  without entropy=    -2433.05795567  energy(sigma->0) =    -2433.24931507
```

It started from PET-MAD's structure, slightly shaken. In 14 steps F fell by 0.18 eV, E0 ended at −2433.2493 eV, and the largest force ended at 0.083 eV/Å. The relaxation and the second sampling of k took 138 min of wall time on 60 CPU cores.

Its atoms are Mo 1 to 60, Ba 61 to 72 and Re 73 to 83. These are the relaxed atoms nearest to the defect, and any others that moved far.

| Atom | From the defect (Å) | Offset x, y, z (Å) | Moved (Å) |
|---|---|---|---|
| Mo13 | 2.55 | 0.01 −2.16 1.36 | 0.10 |
| Mo43 | 2.55 | 0.01 2.17 1.35 | 0.09 |
| Mo14 | 2.55 | −2.16 0.01 1.36 | 0.10 |
| Mo44 | 2.56 | 2.17 0.01 1.35 | 0.09 |
| Mo45 | 2.88 | 0.01 0.01 2.88 | 0.05 |
| Ba63 | 3.42 | −2.20 2.20 −1.41 | 0.23 |
| Ba69 | 3.43 | −2.21 −2.21 −1.41 | 0.23 |
| Re83 | 4.19 | −2.21 −2.20 2.80 | 0.02 |
| Re78 | 4.20 | 2.22 −2.20 2.80 | 0.03 |
| Re77 | 4.41 | 0.01 −4.41 0.09 | 0.09 |
| Ba72 | 4.87 | 0.00 0.00 −4.87 | 0.17 |
| Mo11 | 4.97 | −2.20 0.01 4.46 | 0.03 |
| Mo27 | 4.97 | 0.01 −2.19 4.46 | 0.03 |
| Mo41 | 4.98 | 2.21 0.01 4.46 | 0.03 |

E_defect − E_perfect = −2433.2493 − (−2486.6245) = 53.375 eV.

The error bar lacks the part for the sampling of k, which wasn't measured. The error bar is √(0.000² + 0.010²), which is rounded to 0.01 eV.

Against the pure elements, E_f = 53.375 + (−52.338) = 1.04 ± 0.01 eV. It becomes 1.04 + (0.10) = 1.14 eV when fixed by the rival phases.

### The Re-on-Mo antisite, on site Mo30

#### Charge 0

VASP printed this energy after each step of the relaxation, in eV, and then these last iterations.

```
   1 F= -.25133526E+04 E0= -.25131412E+04  d E =-.422844E+00
   1 F= -.25134020E+04 E0= -.25131910E+04  d E =-.251340E+04
   2 F= -.25134209E+04 E0= -.25132122E+04  d E =-.251342E+04
   3 F= -.25134328E+04 E0= -.25132224E+04  d E =-.251343E+04
   4 F= -.25134343E+04 E0= -.25132244E+04  d E =-.251343E+04
   5 F= -.25134353E+04 E0= -.25132252E+04  d E =-.251344E+04
   1 F= -.25134351E+04 E0= -.25132254E+04  d E =-.419412E+00

       N       E                     dE             d eps       ncg     rms          rms(c)
...
DAV:   6    -0.251343279155E+04   -0.38825E-02   -0.17057E-01 17720   0.102E+00    0.499E-01
DAV:   7    -0.251343386569E+04   -0.10741E-02   -0.61809E-02 17420   0.793E-01    0.340E-01
DAV:   8    -0.251343463254E+04   -0.76684E-03   -0.16612E-02 16380   0.281E-01    0.255E-01
DAV:   9    -0.251343499216E+04   -0.35963E-03   -0.60446E-03  9090   0.227E-01    0.209E-01
DAV:  10    -0.251343504925E+04   -0.57088E-04   -0.28117E-03  7760   0.190E-01    0.183E-01
DAV:  11    -0.251343512246E+04   -0.73212E-04   -0.15825E-03  7380   0.162E-01
   1 F= -.25134351E+04 E0= -.25132254E+04  d E =-.419412E+00

  free  energy   TOTEN  =     -2513.43512246 eV
  energy  without entropy=    -2513.01571018  energy(sigma->0) =    -2513.22541632
```

It started from PET-MAD's structure, slightly shaken. In 7 steps F fell by 0.08 eV, E0 ended at −2513.2254 eV, and the largest force ended at 0.041 eV/Å. The relaxation and the second sampling of k took 125 min of wall time on 60 CPU cores.

Its atoms are Mo 1 to 59, Ba 60 to 71 and Re 72 to 84. These are the relaxed atoms nearest to the defect, and any others that moved far.

| Atom | From the defect (Å) | Offset x, y, z (Å) | Moved (Å) |
|---|---|---|---|
| Re83 (the defect's) | 0.00 | 0.00 0.00 0.00 | 0.10 |
| Mo48 | 2.57 | 2.22 0.00 −1.29 | 0.01 |
| Mo32 | 2.57 | 0.00 −2.22 −1.29 | 0.02 |
| Mo18 | 2.57 | −2.22 0.00 −1.29 | 0.02 |
| Mo2 | 2.57 | 0.00 2.22 −1.29 | 0.01 |
| Mo47 | 2.93 | 0.00 0.00 −2.93 | 0.02 |
| Ba63 | 3.53 | 2.21 2.21 1.65 | 0.02 |
| Ba69 | 3.53 | 2.21 −2.21 1.65 | 0.02 |
| Re72 | 4.18 | 2.21 2.21 −2.77 | 0.00 |
| Re78 | 4.18 | 2.21 −2.21 −2.77 | 0.00 |
| Mo30 | 4.42 | 0.00 4.42 0.10 | 0.00 |
| Ba66 | 4.67 | 0.00 0.00 4.67 | 0.12 |
| Mo31 | 4.97 | 0.00 −2.21 −4.45 | 0.02 |
| Mo46 | 4.97 | 2.21 0.00 −4.45 | 0.02 |

E_defect − E_perfect = −2513.2254 − (−2486.6245) = −26.601 eV.

The error bar lacks the part for the sampling of k, which wasn't measured. The error bar is √(0.000² + 0.001²), which is rounded to 0.01 eV.

Against the pure elements, E_f = −26.601 + (−25.886) − (−52.338) = −0.15 ± 0.01 eV. It becomes −0.15 + (0.10) − (0.10) = −0.15 eV when fixed by the rival phases.

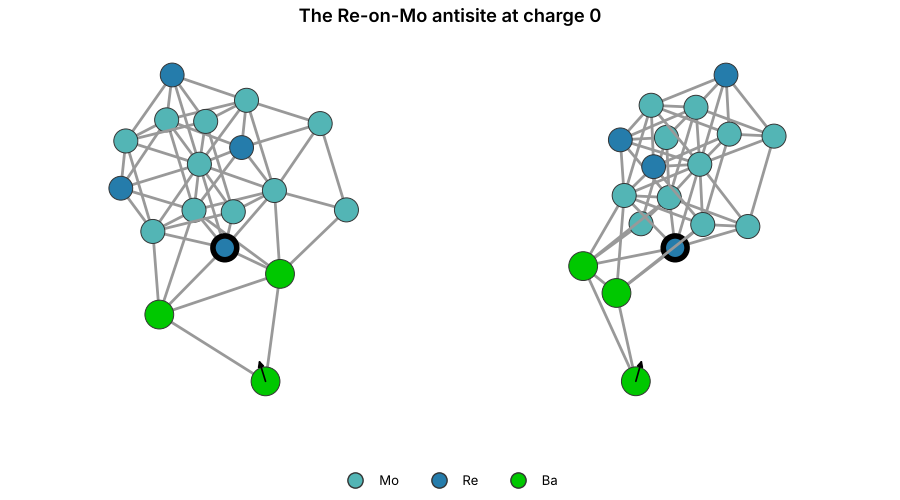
The relaxed atoms within 6.1 Å of the Re-on-Mo antisite at charge 0, in two views. The defect's own atom has a thick black ring. An arrow starts at an atom's new place and shows the move that brought it there, 6 times enlarged, where that is over 0.1 Å.

### The Re-on-Ba antisite, on site Ba4

#### Charge 0

VASP printed this energy after each step of the relaxation, in eV, and then these last iterations.

```
   1 F= -.25105589E+04 E0= -.25103617E+04  d E =-.394503E+00
   1 F= -.25107341E+04 E0= -.25105428E+04  d E =-.251073E+04
   2 F= -.25108062E+04 E0= -.25106221E+04  d E =-.251081E+04
   3 F= -.25108280E+04 E0= -.25106444E+04  d E =-.251083E+04
   4 F= -.25108518E+04 E0= -.25106722E+04  d E =-.251085E+04
   5 F= -.25108615E+04 E0= -.25106822E+04  d E =-.251086E+04
   6 F= -.25108658E+04 E0= -.25106851E+04  d E =-.251087E+04
   7 F= -.25108720E+04 E0= -.25106882E+04  d E =-.251087E+04
   8 F= -.25108736E+04 E0= -.25106912E+04  d E =-.251087E+04
   9 F= -.25108770E+04 E0= -.25106950E+04  d E =-.251088E+04
  10 F= -.25108781E+04 E0= -.25106958E+04  d E =-.251088E+04
   1 F= -.25108791E+04 E0= -.25106967E+04  d E =-.364910E+00
   1 F= -.25108476E+04 E0= -.25106617E+04  d E =-.371850E+00
   1 F= -.25108814E+04 E0= -.25106979E+04  d E =-.366879E+00

       N       E                     dE             d eps       ncg     rms          rms(c)
...
DAV:  32    -0.251088250266E+04   -0.42320E-04   -0.26590E-03  7380   0.137E-01    0.197E+00
DAV:  33    -0.251088189455E+04    0.60811E-03   -0.18398E-03  7400   0.130E-01    0.146E+00
DAV:  34    -0.251088156254E+04    0.33201E-03   -0.17460E-03  8290   0.127E-01    0.941E-01
DAV:  35    -0.251088136475E+04    0.19779E-03   -0.22961E-03  8700   0.191E-01    0.508E-01
DAV:  36    -0.251088128800E+04    0.76749E-04   -0.17570E-03  8520   0.113E-01    0.242E-01
DAV:  37    -0.251088136137E+04   -0.73363E-04   -0.40228E-04  6510   0.114E-01
   1 F= -.25108814E+04 E0= -.25106979E+04  d E =-.366879E+00

  free  energy   TOTEN  =     -2510.88136137 eV
  energy  without entropy=    -2510.51448232  energy(sigma->0) =    -2510.69792184
```

It started from PET-MAD's structure, slightly shaken. In 14 steps F fell by 0.32 eV, E0 ended at −2510.6979 eV, and the largest force ended at 0.041 eV/Å. The relaxation and the second sampling of k took 134 min of wall time on 60 CPU cores.

Its atoms are Mo 1 to 60, Ba 61 to 71 and Re 72 to 84. These are the relaxed atoms nearest to the defect, and any others that moved far.

| Atom | From the defect (Å) | Offset x, y, z (Å) | Moved (Å) |
|---|---|---|---|
| Re84 (the defect's) | 0.00 | 0.00 0.00 0.00 | 1.49 |
| Mo48 | 2.61 | 0.01 2.20 −1.41 | 0.06 |
| Mo32 | 2.61 | −2.20 −0.02 −1.40 | 0.07 |
| Mo2 | 2.61 | 2.21 −0.02 −1.39 | 0.09 |
| Mo18 | 2.61 | 0.01 −2.22 −1.38 | 0.09 |
| Re78 | 2.95 | 0.01 −0.02 −2.95 | 0.01 |
| Mo60 | 3.04 | −2.15 2.15 −0.04 | 0.09 |
| Mo30 | 3.10 | 2.20 2.19 −0.04 | 0.05 |
| Mo47 | 4.34 | −2.20 2.19 −3.03 | 0.05 |
| Mo17 | 4.35 | 2.22 2.19 −3.03 | 0.05 |
| Ba64 | 4.61 | 0.00 −4.42 1.34 | 0.15 |
| Ba67 | 4.88 | 2.18 −2.17 3.79 | 0.83 |
| Ba61 | 4.91 | −2.22 −2.18 3.79 | 0.82 |
| Mo46 | 5.06 | 0.01 2.20 −4.55 | 0.06 |
| Ba70 | 7.30 | 0.00 0.01 7.30 | 0.55 |
| Ba65 | 8.41 | 0.00 −4.41 7.16 | 0.70 |
| Ba62 | 11.23 | −2.21 2.20 10.78 | 0.34 |
| Ba68 | 11.23 | 2.21 2.20 10.78 | 0.34 |

E_defect − E_perfect = −2510.6979 − (−2486.6245) = −24.073 eV.

The error bar lacks the part for the sampling of k, which wasn't measured. The error bar is √(0.000² + 0.002²), which is rounded to 0.01 eV.

Against the pure elements, E_f = −24.073 − (−52.338) + (−26.196) = 2.07 ± 0.01 eV. It becomes 2.07 − (0.10) + (0.10) = 2.07 eV when fixed by the rival phases.

### The Ba vacancy, on site Ba1

#### Charge 0

VASP printed this energy after each step of the relaxation, in eV, and then these last iterations.

```
   1 F= -.24597154E+04 E0= -.24595123E+04  d E =-.406220E+00
   1 F= -.24597448E+04 E0= -.24595448E+04  d E =-.245974E+04
   2 F= -.24597517E+04 E0= -.24595506E+04  d E =-.245975E+04
   3 F= -.24597574E+04 E0= -.24595572E+04  d E =-.245976E+04
   4 F= -.24597576E+04 E0= -.24595568E+04  d E =-.245976E+04
   5 F= -.24597582E+04 E0= -.24595579E+04  d E =-.245976E+04
   1 F= -.24597582E+04 E0= -.24595579E+04  d E =-.400460E+00

       N       E                     dE             d eps       ncg     rms          rms(c)
...
DAV:   6    -0.245975631369E+04   -0.10654E-02   -0.89913E-02 16520   0.103E+00    0.403E-01
DAV:   7    -0.245975755406E+04   -0.12404E-02   -0.34108E-02 17030   0.521E-01    0.342E-01
DAV:   8    -0.245975777480E+04   -0.22073E-03   -0.16962E-02 15230   0.412E-01    0.268E-01
DAV:   9    -0.245975802169E+04   -0.24689E-03   -0.68900E-03 10890   0.291E-01    0.187E-01
DAV:  10    -0.245975809641E+04   -0.74728E-04   -0.28092E-03  9590   0.214E-01    0.140E-01
DAV:  11    -0.245975815657E+04   -0.60160E-04   -0.15772E-03  8310   0.157E-01
   1 F= -.24597582E+04 E0= -.24595579E+04  d E =-.400460E+00

  free  energy   TOTEN  =     -2459.75815657 eV
  energy  without entropy=    -2459.35769671  energy(sigma->0) =    -2459.55792664
```

It started from PET-MAD's structure, slightly shaken. In 7 steps F fell by 0.04 eV, E0 ended at −2459.5579 eV, and the largest force ended at 0.024 eV/Å. The relaxation and the second sampling of k took 215 min of wall time on 60 CPU cores.

Its atoms are Mo 1 to 60, Ba 61 to 71 and Re 72 to 83. These are the relaxed atoms nearest to the defect, and any others that moved far.

| Atom | From the defect (Å) | Offset x, y, z (Å) | Moved (Å) |
|---|---|---|---|
| Ba69 | 4.40 | −2.21 2.21 −3.09 | 0.03 |
| Ba64 | 4.40 | −2.21 −2.21 −3.09 | 0.03 |
| Ba70 | 4.41 | 2.21 −2.21 3.11 | 0.13 |
| Ba65 | 4.41 | 2.21 2.21 3.11 | 0.13 |
| Ba61 | 4.42 | 0.00 4.42 −0.10 | 0.10 |
| Mo60 | 4.74 | 0.00 0.00 −4.74 | 0.04 |
| Mo30 | 6.44 | 0.00 4.42 −4.69 | 0.01 |
| Mo18 | 6.47 | −2.21 0.00 −6.09 | 0.01 |
| Mo2 | 6.48 | 0.00 2.21 −6.09 | 0.01 |
| Mo32 | 6.48 | 0.00 −2.21 −6.09 | 0.01 |
| Mo48 | 6.48 | 2.22 0.00 −6.08 | 0.01 |
| Ba62 | 6.53 | 0.00 0.00 6.53 | 0.03 |
| Mo47 | 7.71 | 0.00 0.00 −7.71 | 0.01 |
| Ba67 | 7.81 | 0.00 −4.42 6.44 | 0.07 |

E_defect − E_perfect = −2459.5579 − (−2486.6245) = 27.067 eV.

The error bar lacks the part for the sampling of k, which wasn't measured. The error bar is √(0.000² + 0.000²), which is rounded to 0.01 eV.

Against the pure elements, E_f = 27.067 + (−26.196) = 0.87 ± 0.01 eV. It becomes 0.87 + (0.10) = 0.97 eV when fixed by the rival phases.

### The Ba-on-Mo antisite, on site Mo30

#### Charge 0

VASP printed this energy after each step of the relaxation, in eV, and then these last iterations.

```
   1 F= -.24855993E+04 E0= -.24853851E+04  d E =-.428384E+00
   1 F= -.24857206E+04 E0= -.24855077E+04  d E =-.248572E+04
   2 F= -.24857464E+04 E0= -.24855333E+04  d E =-.248575E+04
   3 F= -.24857589E+04 E0= -.24855459E+04  d E =-.248576E+04
   4 F= -.24857622E+04 E0= -.24855493E+04  d E =-.248576E+04
   5 F= -.24857639E+04 E0= -.24855516E+04  d E =-.248576E+04
   6 F= -.24857643E+04 E0= -.24855517E+04  d E =-.248576E+04
   1 F= -.24857651E+04 E0= -.24855528E+04  d E =-.424667E+00

       N       E                     dE             d eps       ncg     rms          rms(c)
...
DAV:  18    -0.248576326505E+04   -0.11655E-02   -0.11174E-02  7060   0.894E-02    0.625E-02
DAV:  19    -0.248576402069E+04   -0.75564E-03   -0.73224E-03  6970   0.749E-02    0.534E-02
DAV:  20    -0.248576449722E+04   -0.47653E-03   -0.46514E-03  6850   0.722E-02    0.562E-02
DAV:  21    -0.248576479849E+04   -0.30126E-03   -0.29560E-03  6750   0.685E-02    0.435E-02
DAV:  22    -0.248576498730E+04   -0.18881E-03   -0.18531E-03  6700   0.615E-02    0.579E-02
DAV:  23    -0.248576510595E+04   -0.11865E-03   -0.11738E-03  6640   0.572E-02
   1 F= -.24857651E+04 E0= -.24855528E+04  d E =-.424667E+00

  free  energy   TOTEN  =     -2485.76510595 eV
  energy  without entropy=    -2485.34043874  energy(sigma->0) =    -2485.55277235
```

It started from PET-MAD's structure, slightly shaken. In 8 steps F fell by 0.17 eV, E0 ended at −2485.5528 eV, and the largest force ended at 0.024 eV/Å. The relaxation and the second sampling of k took 126 min of wall time on 60 CPU cores.

Its atoms are Mo 1 to 59, Ba 60 to 72 and Re 73 to 84. These are the relaxed atoms nearest to the defect, and any others that moved far.

| Atom | From the defect (Å) | Offset x, y, z (Å) | Moved (Å) |
|---|---|---|---|
| Ba69 (the defect's) | 0.00 | 0.00 0.00 0.00 | 0.77 |
| Mo32 | 3.18 | 0.00 −2.26 −2.24 | 0.10 |
| Mo48 | 3.18 | 2.26 0.00 −2.24 | 0.10 |
| Mo2 | 3.18 | 0.00 2.26 −2.24 | 0.10 |
| Mo18 | 3.18 | −2.26 0.00 −2.24 | 0.10 |
| Ba70 | 3.24 | −2.21 2.21 0.88 | 0.07 |
| Ba63 | 3.24 | 2.21 2.21 0.88 | 0.07 |
| Mo47 | 3.69 | 0.00 0.00 −3.69 | 0.08 |
| Ba66 | 4.17 | 0.00 0.00 4.17 | 0.24 |
| Mo30 | 4.49 | 0.00 4.42 −0.79 | 0.03 |
| Re79 | 4.83 | 2.21 −2.21 −3.69 | 0.05 |
| Re73 | 4.83 | 2.21 2.21 −3.69 | 0.05 |
| Mo31 | 5.78 | 0.00 −2.20 −5.34 | 0.05 |
| Mo46 | 5.78 | 2.20 0.00 −5.34 | 0.05 |

E_defect − E_perfect = −2485.5528 − (−2486.6245) = 1.072 eV.

The error bar lacks the part for the sampling of k, which wasn't measured. The error bar is √(0.000² + 0.002²), which is rounded to 0.01 eV.

Against the pure elements, E_f = 1.072 + (−25.886) − (−26.196) = 1.38 ± 0.01 eV. It becomes 1.38 + (0.10) − (0.10) = 1.38 eV when fixed by the rival phases.

### The Ba-on-Re antisite, on site Re5

#### Charge 0

VASP printed this energy after each step of the relaxation, in eV, and then these last iterations.

```
   1 F= -.24590861E+04 E0= -.24588871E+04  d E =-.398071E+00
   1 F= -.24591716E+04 E0= -.24589736E+04  d E =-.245917E+04
   2 F= -.24591799E+04 E0= -.24589818E+04  d E =-.245918E+04
   3 F= -.24591861E+04 E0= -.24589895E+04  d E =-.245919E+04
   4 F= -.24591896E+04 E0= -.24589932E+04  d E =-.245919E+04
   5 F= -.24591907E+04 E0= -.24589948E+04  d E =-.245919E+04
   6 F= -.24591911E+04 E0= -.24589952E+04  d E =-.245919E+04
   7 F= -.24591903E+04 E0= -.24589947E+04  d E =-.245919E+04
   8 F= -.24589130E+04 E0= -.24587199E+04  d E =-.245891E+04
   9 F= -.24591869E+04 E0= -.24589915E+04  d E =-.245919E+04
  10 F= -.24591730E+04 E0= -.24589778E+04  d E =-.245917E+04
  11 F= -.24591878E+04 E0= -.24589924E+04  d E =-.245919E+04
  12 F= -.24589221E+04 E0= -.24587288E+04  d E =-.245892E+04
   1 F= -.24591879E+04 E0= -.24589928E+04  d E =-.390249E+00

       N       E                     dE             d eps       ncg     rms          rms(c)
...
DAV:  49    -0.245919654190E+04    0.30872E-02   -0.77019E-03 14110   0.381E-01    0.657E+00
DAV:  50    -0.245919031130E+04    0.62306E-02   -0.13190E-02 15110   0.362E-01    0.533E+00
DAV:  51    -0.245918978341E+04    0.52789E-03   -0.35331E-03 11590   0.155E-01    0.462E+00
DAV:  52    -0.245918780422E+04    0.19792E-02   -0.13984E-02 15610   0.287E-01    0.852E-01
DAV:  53    -0.245918788751E+04   -0.83287E-04   -0.36571E-03 10280   0.208E-01    0.587E-01
DAV:  54    -0.245918791314E+04   -0.25628E-04   -0.11815E-03  8910   0.127E-01
   1 F= -.24591879E+04 E0= -.24589928E+04  d E =-.390249E+00

  free  energy   TOTEN  =     -2459.18791314 eV
  energy  without entropy=    -2458.79766463  energy(sigma->0) =    -2458.99278888
```

It started from PET-MAD's structure, slightly shaken. In 14 steps F fell by 0.10 eV, E0 ended at −2458.9928 eV, and the largest force ended at 0.040 eV/Å. The relaxation and the second sampling of k took 170 min of wall time on 60 CPU cores.

Its atoms are Mo 1 to 60, Ba 61 to 73 and Re 74 to 84. These are the relaxed atoms nearest to the defect, and any others that moved far.

| Atom | From the defect (Å) | Offset x, y, z (Å) | Moved (Å) |
|---|---|---|---|
| Ba70 (the defect's) | 0.00 | 0.00 0.00 0.00 | 0.89 |
| Mo43 | 3.17 | 0.00 2.24 2.24 | 0.09 |
| Mo44 | 3.17 | 2.25 0.00 2.24 | 0.09 |
| Mo14 | 3.17 | −2.25 0.00 2.24 | 0.09 |
| Mo13 | 3.17 | 0.00 −2.25 2.24 | 0.09 |
| Ba69 | 3.22 | −2.21 −2.20 −0.81 | 0.06 |
| Ba63 | 3.23 | 2.21 −2.21 −0.81 | 0.06 |
| Mo45 | 3.72 | 0.00 −0.01 3.72 | 0.10 |
| Ba73 | 4.10 | 0.00 0.00 −4.10 | 0.29 |
| Re78 | 4.50 | 0.00 4.41 0.87 | 0.03 |
| Re84 | 4.84 | 2.21 2.20 3.70 | 0.03 |
| Re79 | 4.84 | −2.21 2.20 3.70 | 0.03 |
| Ba66 | 5.72 | 0.00 4.41 −3.64 | 0.17 |
| Mo57 | 5.79 | 0.00 2.19 5.35 | 0.03 |

E_defect − E_perfect = −2458.9928 − (−2486.6245) = 27.632 eV.

The error bar lacks the part for the sampling of k, which wasn't measured. The error bar is √(0.000² + 0.009²), which is rounded to 0.01 eV.

Against the pure elements, E_f = 27.632 + (−52.338) − (−26.196) = 1.49 ± 0.01 eV. It becomes 1.49 + (0.10) − (0.10) = 1.49 eV when fixed by the rival phases.

## All the formation energies

| Defect | fixed by the rival phases (eV) | Error bar (eV) |
|---|---|---|
| Mo vacancy | 1.10 | 0.01 |
| Mo-on-Re antisite | −0.01 | 0.01 |
| Mo-on-Ba antisite | 1.92 | 0.01 |
| Re vacancy | 1.14 | 0.01 |
| Re-on-Mo antisite | −0.15 | 0.01 |
| Re-on-Ba antisite | 2.07 | 0.01 |
| Ba vacancy | 0.97 | 0.01 |
| Ba-on-Mo antisite | 1.38 | 0.01 |
| Ba-on-Re antisite | 1.49 | 0.01 |

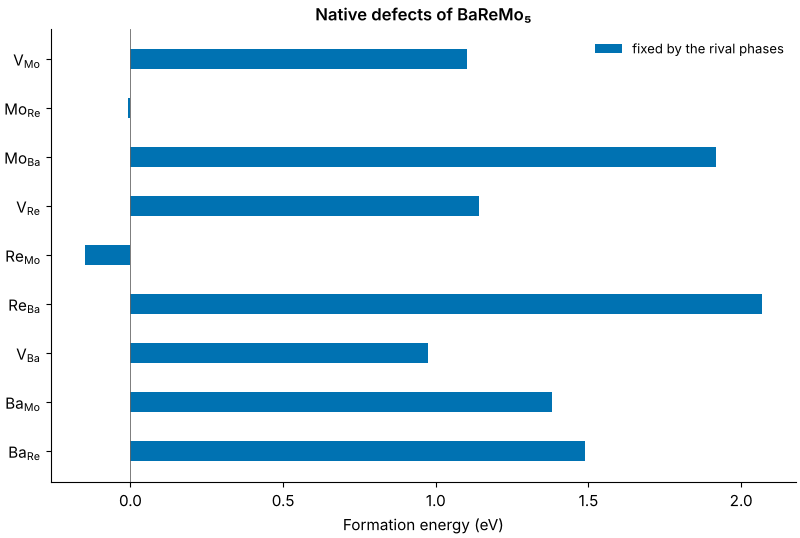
Each defect's formation energy at the chemical potentials that the rival phases calculated here fix. V is a vacancy. A pair of elements is an atom of the first on a site of the second.

## Disorder that keeps the composition

A set of defects that keeps the composition has an energy that depends on no chemical potential. Its members are far apart. In its error bar their changes with k add with their signs.

| Set | Defects | Their E_f against the pure elements (eV) | Sum (eV) | For each defect (eV) |
|---|---|---|---|---|
| Mo–Re exchange | Mo-on-Re antisite, Re-on-Mo antisite | (−0.01) + (−0.15) | −0.16 ± 0.01 | −0.08 |
| Schottky set | Ba vacancy, 5 × Mo vacancy, Re vacancy | (0.87) + 5 × (1.00) + (1.04), with 7 atoms returned to the crystal at 0.104 each | 7.62 ± 0.02 | 1.09 |
| Mo–Ba exchange | Mo-on-Ba antisite, Ba-on-Mo antisite | (1.92) + (1.38) | 3.30 ± 0.01 | 1.65 |
| Re–Ba exchange | Re-on-Ba antisite, Ba-on-Re antisite | (2.07) + (1.49) | 3.56 ± 0.01 | 1.78 |

## Limits

The supercell has 84 atoms, and no larger one was tried. Each kind was calculated on one site, from one start. Clusters and impurities are left out, so the cheapest defect is only that among defects of single atoms. The error bars cover the k-points, and the unfinished relaxation, and leave out the cell's size, the functional and any lower minimum that no start found. Only one of the polymorph's orderings was used, and it stands for orderings with 33% of the weight at 300 K.
